# The electronic properties of each polymorph of NaCuAgAuO2

The nominal charges in NaCuAgAuO2 are Na +1, Cu +1, Ag +1, Au +1 and O -2. A search with a learned interatomic potential found its low states, of which a few were chosen to stand for the rest. The states were relaxed in DFT (VASP 6.6.1, r²SCAN+rVV10, PAW, a cutoff of 600 eV, no spin-orbit coupling and no U), keeping their symmetry. They were picked by the potential's energies, as the lowest states of the close polymorphs and of some unlike ones, with samples of the orderings, so some low states are left out. The relaxations used a coarser k-mesh than the final energies and bands. Spins started parallel, so other magnetic orders weren't tried here. A structure is given by its space group, its conventional cell in Å and degrees, and one atom of each site, with its Wyckoff position and fractional coordinates. Wave vectors and meshes refer to the primitive cell that was calculated, which isn't always the one printed. An atom's neighbours are those within 1.2 times the distance of its nearest, with each distance scaled by the two atoms' covalent radii, and any within the sum of those radii.

The states, with their space group (at a looser tolerance than in the listed structures), their energy in meV per atom above the lowest in DFT and in the learned potential, their volume in Å³/atom, and their r²SCAN+rVV10 gap in eV:
F1-1 (one ordering of polymorph F1), P21/m: 0.0, 0.0, 13.18, metal, spin-polarised
F1-19 (an ordering of polymorph F1), P1: +3.5, +4.2, 13.20, metal, spin-polarised
F1-277 (an ordering of polymorph F1), P1: +7.0, +9.0, 13.18, metal, spin-polarised
F1-659 (an ordering of polymorph F1), P1: +9.5, +13.2, 13.14, metal, spin-polarised
F1-SQS (a special quasirandom structure of polymorph F1), P1: +329.9, +340.9, 14.69, metal, not fully relaxed, spin-polarised
DFT failed for 1 more state: 1 ran out of time.

The polymorphs in DFT, with the static energy of the lowest state calculated for each, in meV per atom above the lowest of all and then against the competing mixture:
F1: 0.0, +50.8
Of the potential's leading polymorphs, S178, S233, S274, S313 and S306 have no DFT result.
In static DFT NaCuAgAuO2 lies 50.8 meV/atom above NaCuO2 and AgAu, which are DFT's lowest mixture of the solids that the potential put in a mixture at any temperature. With the potential's free energies shifted by DFT, the lowest polymorph with DFT and its free energy above the products in meV per atom are F1 at +47.9 at 100 K, F1 at +46.1 at 300 K, F1 at +43.8 at 450 K, F1 at +40.5 at 600 K and F1 at +31.8 at 900 K. On that basis, at 100, 300, 450, 600 and 900 K NaCuAgAuO2 is unstable, and would split into AgAu and NaCuO2.

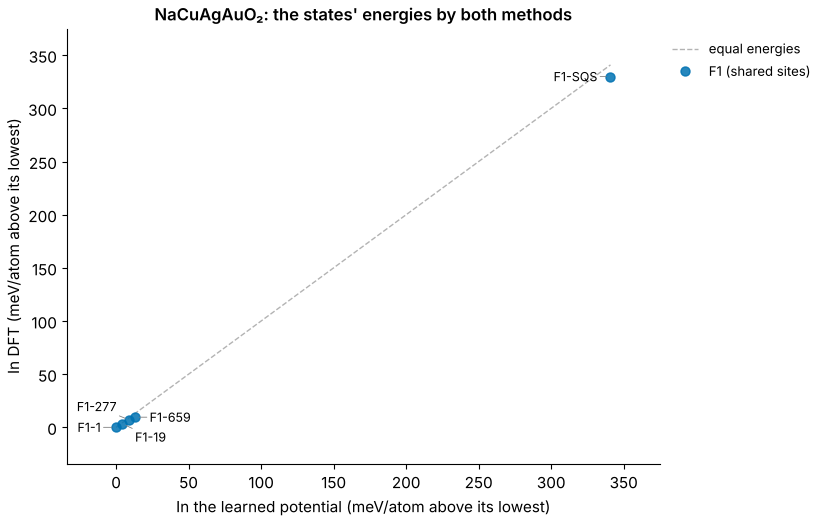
The static energies of the 5 states calculated in r²SCAN+rVV10 against the learned potential's, by polymorph. Both put F1-1 lowest. After a common shift the two differ by 4.0 meV/atom, as a root mean square.

## Each polymorph's properties

Each polymorph has its own properties, averaged over its own orderings and no others. An ordering's share is the potential's, for all the orderings that it stands for, times the Boltzmann factor of what DFT changes in the energy of its cell. Where one ordering's DFT energy is rough, its polymorph keeps the potential's shares, and DFT moves no weight. An error of 1 meV per atom in a large cell is several kT, so DFT's shares can fall on one ordering by chance, and the average under the potential's own shares follows in brackets. The spread is that over the orderings. The polymorphs' properties are for static structures, with no thermal expansion and no shift of the gap by vibrations.

Polymorph F1 at 100 K: F1-1 100%. That is 1.0 effective orderings, and the weights are the potential's.
volume: 13.18 Å³/atom, spread 0.00 (13.18)
share that is metallic: 1.00
r²SCAN+rVV10 gap: 0.000 eV
net moment: 0.059 μB/atom
density of states at the Fermi level: 0.223 per eV and atom, spread 0.000 (0.223)

Polymorph F1 at 200 K: F1-1 99%, F1-19 1.3%. That is 1.0 effective orderings, and DFT moved 1.1% of the weight.
volume: 13.18 Å³/atom, spread 0.00 (13.18)
share that is metallic: 1.00
r²SCAN+rVV10 gap: 0.000 eV
net moment: 0.059 μB/atom, spread 0.000 (0.059)
density of states at the Fermi level: 0.223 per eV and atom, spread 0.002 (0.223)

Polymorph F1 at 300 K: F1-1 85%, F1-19 13%, F1-277 1.0%. That is 1.3 effective orderings, and DFT moved 11% of the weight.
volume: 13.18 Å³/atom, spread 0.01 (13.18)
share that is metallic: 1.00
r²SCAN+rVV10 gap: 0.000 eV
net moment: 0.059 μB/atom, spread 0.000 (0.059)
density of states at the Fermi level: 0.225 per eV and atom, spread 0.005 (0.224)

Polymorph F1 at 450 K: F1-19 40%, F1-1 39%, F1-277 16%, F1-659 4.2%. That is 2.9 effective orderings, and DFT moved 30% of the weight.
volume: 13.18 Å³/atom, spread 0.01 (13.18)
share that is metallic: 1.00
r²SCAN+rVV10 gap: 0.000 eV
net moment: 0.059 μB/atom, spread 0.001 (0.059)
density of states at the Fermi level: 0.232 per eV and atom, spread 0.008 (0.228)

Polymorph F1 at 600 K: F1-19 35%, F1-277 34%, F1-659 18%, F1-1 13%. That is 3.5 effective orderings, and DFT moved 35% of the weight.
volume: 13.18 Å³/atom, spread 0.02 (13.19)
share that is metallic: 1.00
r²SCAN+rVV10 gap: 0.000 eV
net moment: 0.058 μB/atom, spread 0.001 (0.059)
density of states at the Fermi level: 0.237 per eV and atom, spread 0.006 (0.233)

Polymorph F1 at 750 K: F1-277 38%, F1-659 34%, F1-19 23%, F1-1 4.6%. That is 3.1 effective orderings, and DFT moved 34% of the weight.
volume: 13.17 Å³/atom, spread 0.02 (13.18)
share that is metallic: 1.00
r²SCAN+rVV10 gap: 0.000 eV
net moment: 0.058 μB/atom, spread 0.001 (0.059)
density of states at the Fermi level: 0.239 per eV and atom, spread 0.004 (0.236)

Polymorph F1 at 900 K: F1-659 46%, F1-277 36%, F1-19 16%, F1-1 2.0%. That is 2.7 effective orderings, and DFT moved 28% of the weight.
volume: 13.16 Å³/atom, spread 0.02 (13.18)
share that is metallic: 1.00
r²SCAN+rVV10 gap: 0.000 eV
net moment: 0.058 μB/atom, spread 0.001 (0.058)
density of states at the Fermi level: 0.240 per eV and atom, spread 0.004 (0.238)

Polymorph F1 at 1050 K: F1-659 56%, F1-277 32%, F1-19 11%, F1-1 1.0%. That is 2.3 effective orderings, and DFT moved 26% of the weight.
volume: 13.16 Å³/atom, spread 0.02 (13.17)
share that is metallic: 1.00
r²SCAN+rVV10 gap: 0.000 eV
net moment: 0.058 μB/atom, spread 0.001 (0.058)
density of states at the Fermi level: 0.241 per eV and atom, spread 0.004 (0.239)

Polymorph F1 at 1200 K: F1-659 63%, F1-277 29%, F1-19 7.9%. That is 2.1 effective orderings, and DFT moved 23% of the weight.
volume: 13.16 Å³/atom, spread 0.02 (13.17)
share that is metallic: 1.00
r²SCAN+rVV10 gap: 0.000 eV
net moment: 0.058 μB/atom, spread 0.001 (0.058)
density of states at the Fermi level: 0.241 per eV and atom, spread 0.003 (0.240)

Polymorph F1 at 1500 K: F1-659 73%, F1-277 22%, F1-19 4.7%. That is 1.7 effective orderings, and DFT moved 16% of the weight.
volume: 13.15 Å³/atom, spread 0.02 (13.16)
share that is metallic: 1.00
r²SCAN+rVV10 gap: 0.000 eV
net moment: 0.057 μB/atom, spread 0.001 (0.058)
density of states at the Fermi level: 0.242 per eV and atom, spread 0.003 (0.241)

Polymorph F1 at 1800 K: F1-659 79%, F1-277 17%, F1-19 3.0%. That is 1.5 effective orderings, and DFT moved 11% of the weight.
volume: 13.15 Å³/atom, spread 0.02 (13.15)
share that is metallic: 1.00
r²SCAN+rVV10 gap: 0.000 eV
net moment: 0.057 μB/atom, spread 0.001 (0.058)
density of states at the Fermi level: 0.242 per eV and atom, spread 0.003 (0.242)

The average density of states at the Fermi level of polymorph F1 at 300 K, as each ordering's share times its value:
F1-1: 0.8541 × 0.223 = 0.1904
F1-19: 0.1349 × 0.239 = 0.0322
F1-277: 0.0104 × 0.237 = 0.0025
F1-659: 0.0006 × 0.244 = 0.0001
The sum is 0.2252 over shares of 1.0000, which gives 0.225 per eV and atom.

The average density of states at the Fermi level of polymorph F1 at 900 K, as each ordering's share times its value:
F1-659: 0.4641 × 0.244 = 0.1131
F1-277: 0.3604 × 0.237 = 0.0854
F1-19: 0.1557 × 0.239 = 0.0372
F1-1: 0.0198 × 0.223 = 0.0044
The sum is 0.2400 over shares of 1.0000, which gives 0.240 per eV and atom.

The mean density of states of polymorph F1 at 300 K, per eV and atom, every 0.2 eV from -8 eV, with each ordering's valence top or Fermi level at 0:
0.02 0.04 0.03 0.05 0.11 0.19 0.41 0.72 0.92 1.18 1.25 1.25 1.09 1.27 1.36 1.46 1.54 1.36 1.52 1.31 1.20 1.16 1.24 1.24 1.32 1.36 1.70 1.74 1.22 1.03 0.94 0.71 0.60 0.62 0.59 0.39 0.16 0.13 0.15 0.21 0.21 0.32 0.40 0.20 0.20 0.28 0.27 0.18 0.16 0.12 0.07 0.10 0.11 0.08 0.07 0.11 0.14 0.11 0.10 0.10 0.12 0.16 0.13 0.13 0.19 0.21 0.17 0.17 0.19 0.21 0.18 0.20 0.20 0.21 0.22 0.24 0.28 0.27 0.31 0.28 0.33 0.37 0.32 0.24 0.23 0.28 0.29 0.32 0.36

The mean density of states of polymorph F1 at 900 K, per eV and atom, every 0.2 eV from -8 eV, with each ordering's valence top or Fermi level at 0:
0.03 0.04 0.03 0.05 0.08 0.17 0.44 0.74 0.94 1.35 1.15 1.21 1.15 1.18 1.38 1.53 1.50 1.36 1.44 1.32 1.20 1.16 1.29 1.29 1.26 1.44 1.72 1.69 1.22 1.03 0.91 0.66 0.57 0.64 0.59 0.39 0.17 0.12 0.17 0.21 0.23 0.33 0.38 0.23 0.19 0.28 0.26 0.18 0.18 0.10 0.08 0.10 0.08 0.10 0.09 0.10 0.11 0.12 0.12 0.13 0.12 0.14 0.12 0.14 0.17 0.15 0.16 0.18 0.18 0.21 0.20 0.22 0.21 0.22 0.21 0.22 0.25 0.30 0.31 0.30 0.34 0.34 0.32 0.28 0.23 0.25 0.28 0.33 0.37

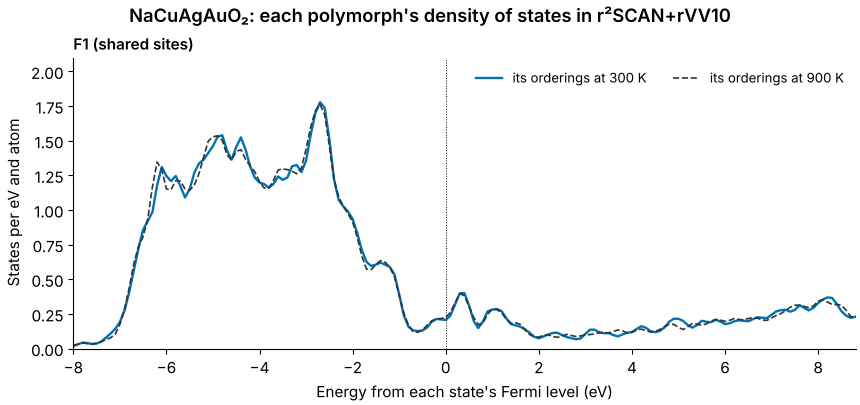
The density of states of F1. F1 is averaged over its own static orderings, as weighted at 300 and 900 K. Each state's Fermi level is put at 0, and each is smeared by 0.1 eV.
